# The orderings of Tl4Bi3Sb13 on framework F1

Tl4Bi3Sb13 is treated as an alloy, with no charges. This lists ways in which its elements can be arranged on one framework, each relaxed, atoms and cell together. These energies come from a learned interatomic potential, not from DFT, and are for static structures at zero pressure.

Framework F1 was taken from state S8. In its cell of 40 atoms, Sb, Tl and Bi share sites, which gives 69690410309520 arrangements. With the shared sites taken as alike it has space group Pm-3m, and 640 symmetry operations map the cell on itself. 4820 distinct ones were relaxed. A lattice cluster expansion proposed most of them, by importance sampling, but every energy is the potential's own. In 607 the atoms left the framework as they relaxed.

The mean cell, in Å and degrees: a 8.719, b 8.891, c 15.491, α 90.2, β 90.1, γ 90.0
Every site is shared.
The shared sites:
1 0.979 0.321 0.593
2 0.977 0.336 0.391
3 0.974 0.818 0.193
4 0.228 0.574 0.792
5 0.231 0.585 0.591
6 0.226 0.569 0.391
7 0.726 0.582 0.192
8 0.730 0.572 0.790
9 0.729 0.585 0.592
10 0.726 0.568 0.391
11 0.225 0.583 0.192
12 0.980 0.822 0.593
13 0.977 0.835 0.393
14 0.979 0.335 0.790
15 0.226 0.080 0.992
16 0.226 0.578 0.991
17 0.976 0.331 0.991
18 0.475 0.331 0.992
19 0.979 0.834 0.793
20 0.975 0.319 0.192
21 0.478 0.821 0.592
22 0.477 0.835 0.393
23 0.474 0.318 0.193
24 0.730 0.075 0.792
25 0.730 0.085 0.592
26 0.726 0.069 0.392
27 0.225 0.082 0.192
28 0.227 0.074 0.792
29 0.230 0.085 0.593
30 0.226 0.069 0.394
31 0.726 0.083 0.191
32 0.479 0.322 0.593
33 0.476 0.336 0.391
34 0.480 0.835 0.791
35 0.726 0.581 0.990
36 0.725 0.078 0.992
37 0.475 0.832 0.993
38 0.977 0.832 0.992
39 0.480 0.334 0.792
40 0.475 0.818 0.193

Each line gives the elements on the shared sites in that order, the space group before relaxing if it isn't P1, the number of arrangements that symmetry makes the same as this one, the relaxed volume in Å³/atom, and the energy in meV per atom above the lowest state of Tl4Bi3Sb13 that the search found. These are the 100 lowest of the 4820, in no order.

Tl Sb Sb Bi Tl Sb Sb Sb Tl Bi Bi Tl Sb Sb Sb Sb Sb Sb Bi Sb Tl Sb Sb Sb Tl Bi Sb Sb Tl Sb Sb Tl Bi Sb Sb Sb Sb Sb Sb Sb, ×640, 29.91, +6.2, left the framework
Sb Bi Tl Sb Sb Sb Tl Sb Sb Bi Tl Sb Bi Sb Sb Sb Tl Bi Sb Tl Sb Sb Tl Sb Sb Sb Tl Sb Sb Sb Tl Sb Sb Sb Sb Sb Sb Bi Sb Bi, ×640, 29.91, +7.9, left the framework
Tl Bi Sb Sb Tl Tl Sb Sb Tl Bi Bi Tl Bi Sb Sb Sb Sb Sb Sb Sb Tl Sb Sb Sb Bi Sb Sb Bi Tl Sb Sb Tl Sb Sb Sb Sb Sb Sb Sb Sb, ×320, 29.86, +9.6, left the framework
Sb Sb Tl Sb Sb Sb Tl Sb Sb Bi Tl Sb Bi Sb Sb Sb Bi Bi Sb Tl Sb Sb Tl Sb Sb Sb Tl Sb Sb Bi Tl Sb Sb Sb Sb Sb Sb Bi Sb Tl, ×320, 29.93, +5.8, left the framework
Sb Sb Sb Sb Sb Sb Sb Sb Sb Sb Sb Sb Sb Tl Tl Bi Tl Tl Sb Sb Sb Sb Bi Sb Sb Bi Sb Sb Bi Sb Bi Sb Sb Bi Tl Tl Tl Tl Sb Sb, ×640, 29.95, +8.9, left the framework
Sb Tl Bi Sb Sb Sb Sb Sb Bi Tl Bi Tl Tl Sb Sb Sb Sb Sb Sb Sb Sb Tl Sb Sb Bi Tl Sb Sb Sb Tl Sb Bi Tl Sb Sb Sb Sb Sb Sb Bi, ×640, 29.89, +9.6, left the framework
Sb Sb Tl Sb Sb Sb Tl Sb Sb Bi Tl Sb Bi Sb Sb Sb Bi Bi Sb Tl Sb Sb Tl Sb Sb Sb Tl Sb Sb Sb Tl Sb Sb Sb Bi Sb Sb Bi Sb Tl, ×640, 29.92, +5.4, left the framework
Sb Bi Tl Sb Sb Sb Tl Sb Sb Sb Bi Sb Tl Sb Sb Sb Sb Bi Sb Tl Sb Sb Tl Sb Sb Bi Tl Sb Sb Bi Tl Sb Sb Sb Sb Sb Bi Sb Sb Tl, ×640, 29.85, +9.8, left the framework
Sb Sb Tl Sb Sb Bi Tl Sb Sb Sb Bi Sb Sb Sb Sb Bi Sb Bi Sb Tl Sb Bi Tl Sb Sb Sb Tl Sb Sb Bi Tl Sb Sb Sb Sb Tl Sb Sb Sb Tl, ×640, 29.89, +9.3, left the framework
Sb Sb Tl Sb Sb Bi Tl Sb Bi Sb Tl Sb Sb Sb Sb Sb Bi Bi Sb Tl Sb Sb Tl Sb Sb Sb Tl Sb Sb Bi Tl Sb Sb Sb Sb Bi Sb Sb Sb Tl, Pm, ×320, 29.91, +6.2, left the framework
Sb Sb Bi Sb Sb Sb Tl Sb Sb Sb Tl Sb Sb Sb Bi Sb Bi Sb Bi Tl Sb Tl Tl Sb Bi Bi Tl Sb Sb Sb Tl Sb Sb Sb Sb Sb Sb Sb Sb Tl, ×640, 29.93, +9.8, left the framework
Tl Bi Sb Sb Tl Sb Sb Bi Tl Sb Sb Tl Bi Tl Sb Sb Sb Sb Sb Sb Bi Sb Sb Sb Tl Sb Sb Sb Tl Bi Sb Tl Sb Sb Sb Sb Sb Sb Bi Sb, ×640, 29.89, +8.9, left the framework
Sb Bi Tl Sb Sb Sb Tl Sb Bi Bi Tl Sb Bi Sb Sb Sb Sb Bi Sb Tl Sb Sb Tl Sb Sb Sb Tl Sb Sb Sb Tl Sb Sb Sb Sb Sb Sb Bi Sb Tl, ×640, 29.95, +5.3, left the framework
Sb Bi Tl Sb Sb Sb Tl Sb Sb Tl Tl Sb Sb Sb Sb Sb Sb Bi Sb Tl Sb Sb Tl Sb Sb Bi Tl Sb Sb Bi Tl Sb Bi Sb Sb Sb Sb Sb Sb Bi, ×640, 29.92, +8.9, left the framework
Bi Tl Bi Bi Sb Tl Sb Sb Bi Tl Sb Tl Tl Sb Sb Sb Sb Sb Sb Sb Sb Tl Bi Sb Sb Tl Sb Sb Sb Bi Sb Sb Tl Sb Sb Sb Sb Sb Sb Sb, ×640, 29.95, +8.6, left the framework
Tl Bi Sb Sb Tl Sb Sb Sb Tl Sb Sb Tl Sb Sb Sb Bi Sb Sb Sb Sb Tl Sb Sb Bi Tl Sb Sb Sb Tl Bi Sb Tl Sb Sb Sb Sb Sb Sb Bi Bi, P-1, ×320, 29.93, +6.3, left the framework
Sb Bi Tl Sb Sb Sb Tl Sb Sb Bi Tl Sb Bi Sb Sb Sb Sb Bi Sb Tl Sb Sb Tl Sb Sb Sb Tl Sb Sb Sb Tl Sb Sb Sb Sb Sb Sb Bi Bi Tl, ×640, 29.95, +5.0, left the framework
Sb Sb Sb Tl Sb Bi Sb Tl Sb Bi Sb Sb Sb Tl Bi Sb Sb Sb Tl Sb Sb Sb Sb Tl Bi Sb Sb Bi Tl Sb Sb Sb Sb Tl Sb Bi Sb Sb Tl Sb, Pm, ×160, 29.95, +8.1, left the framework
Sb Bi Tl Sb Sb Sb Tl Sb Sb Bi Tl Sb Bi Sb Sb Sb Bi Bi Sb Tl Sb Sb Tl Sb Sb Sb Tl Sb Sb Sb Bi Sb Sb Sb Sb Sb Sb Tl Sb Tl, ×640, 29.90, +8.8, left the framework
Sb Sb Sb Tl Bi Sb Sb Tl Sb Sb Sb Bi Sb Tl Bi Sb Bi Sb Tl Sb Sb Sb Sb Tl Bi Sb Sb Tl Sb Sb Sb Sb Sb Tl Sb Sb Sb Sb Tl Bi, ×640, 29.94, +6.4, left the framework
Sb Bi Tl Sb Sb Sb Tl Sb Sb Bi Sb Sb Bi Sb Sb Sb Bi Bi Sb Tl Sb Sb Tl Sb Sb Sb Tl Sb Sb Sb Tl Sb Tl Sb Sb Sb Sb Bi Sb Tl, ×640, 29.95, +9.3, left the framework
Sb Bi Tl Sb Sb Sb Tl Sb Sb Bi Tl Sb Bi Sb Sb Sb Sb Bi Bi Tl Sb Sb Tl Sb Sb Sb Tl Sb Sb Sb Tl Sb Sb Sb Sb Sb Sb Bi Sb Tl, ×640, 29.95, +4.8, left the framework
Sb Sb Sb Sb Sb Sb Sb Sb Sb Sb Bi Sb Sb Sb Bi Tl Tl Tl Sb Bi Sb Sb Bi Sb Sb Sb Sb Sb Sb Sb Sb Sb Sb Bi Tl Tl Tl Tl Bi Tl, ×640, 29.87, +9.4, left the framework
Sb Sb Tl Sb Sb Bi Tl Sb Sb Tl Tl Sb Bi Sb Sb Bi Bi Sb Sb Tl Sb Sb Tl Sb Sb Sb Bi Sb Sb Sb Tl Sb Sb Sb Bi Sb Sb Sb Sb Tl, ×640, 29.87, +8.7, left the framework
Bi Tl Sb Sb Sb Tl Sb Sb Sb Bi Bi Sb Tl Sb Sb Sb Sb Sb Sb Sb Sb Tl Sb Sb Bi Tl Sb Sb Tl Tl Sb Bi Tl Sb Sb Sb Sb Sb Sb Bi, ×640, 29.83, +9.9, left the framework
Sb Tl Bi Sb Sb Tl Sb Sb Sb Tl Sb Sb Tl Sb Sb Sb Sb Sb Sb Sb Bi Tl Bi Sb Sb Tl Bi Sb Bi Tl Sb Sb Tl Sb Sb Sb Sb Sb Bi Sb, ×640, 29.96, +5.8, left the framework
Sb Sb Tl Sb Sb Sb Tl Sb Sb Sb Tl Sb Tl Sb Sb Sb Sb Sb Sb Bi Sb Sb Tl Sb Sb Bi Tl Sb Bi Bi Tl Sb Bi Sb Sb Sb Sb Bi Sb Tl, ×640, 29.96, +8.5, left the framework
Sb Tl Sb Sb Sb Tl Sb Sb Sb Bi Bi Sb Tl Sb Sb Sb Sb Sb Sb Bi Sb Tl Tl Sb Bi Tl Bi Sb Sb Tl Sb Bi Tl Sb Sb Sb Sb Sb Sb Sb, ×640, 29.85, +9.5, left the framework
Sb Bi Tl Sb Sb Sb Tl Sb Sb Bi Tl Sb Tl Sb Sb Sb Bi Bi Sb Tl Sb Sb Tl Sb Sb Sb Tl Sb Sb Sb Tl Sb Sb Sb Sb Sb Sb Bi Sb Bi, ×640, 29.91, +8.9, left the framework
Sb Bi Tl Sb Sb Sb Tl Sb Sb Bi Tl Sb Bi Sb Sb Sb Sb Bi Sb Tl Sb Sb Tl Sb Sb Sb Tl Sb Sb Sb Tl Sb Bi Sb Sb Sb Sb Bi Sb Tl, ×320, 29.96, +4.4, left the framework
Sb Bi Tl Sb Sb Sb Tl Sb Sb Bi Tl Sb Bi Sb Sb Sb Bi Bi Sb Tl Sb Sb Tl Sb Sb Sb Tl Sb Sb Sb Tl Sb Sb Sb Sb Sb Sb Tl Sb Bi, ×640, 29.91, +9.4, left the framework
Sb Sb Sb Sb Sb Sb Bi Sb Sb Sb Bi Sb Sb Sb Tl Tl Tl Tl Bi Sb Sb Sb Sb Bi Bi Sb Sb Sb Sb Sb Sb Sb Sb Bi Tl Tl Tl Tl Sb Sb, Pm, ×320, 29.91, +5.9, left the framework
Sb Bi Tl Sb Sb Sb Sb Sb Sb Bi Tl Sb Bi Sb Sb Sb Bi Bi Sb Tl Sb Sb Tl Sb Sb Sb Tl Sb Sb Sb Tl Sb Sb Sb Sb Sb Tl Bi Sb Tl, ×640, 29.94, +9.6, left the framework
Sb Bi Tl Sb Sb Sb Tl Sb Sb Bi Tl Sb Bi Sb Sb Sb Bi Tl Sb Tl Sb Sb Tl Sb Sb Sb Tl Sb Sb Sb Bi Sb Sb Sb Sb Sb Sb Bi Sb Tl, ×640, 29.91, +8.9, left the framework
Sb Bi Tl Sb Sb Bi Tl Sb Sb Bi Tl Sb Bi Sb Sb Sb Sb Bi Sb Tl Sb Sb Tl Sb Sb Sb Tl Sb Sb Sb Tl Sb Sb Sb Sb Sb Sb Bi Sb Tl, Pm, ×320, 29.91, +5.5, left the framework
Sb Bi Tl Sb Sb Sb Tl Sb Sb Bi Tl Sb Sb Sb Sb Sb Bi Bi Sb Tl Sb Sb Tl Sb Sb Bi Tl Sb Sb Sb Tl Sb Sb Sb Sb Sb Sb Bi Sb Tl, ×320, 29.90, +5.5, left the framework
Bi Sb Sb Tl Sb Sb Bi Tl Tl Sb Sb Sb Sb Tl Sb Bi Sb Sb Tl Sb Sb Sb Sb Tl Bi Sb Sb Bi Sb Sb Sb Sb Bi Tl Sb Sb Sb Sb Tl Sb, ×640, 29.95, +9.4, left the framework
Sb Tl Tl Sb Sb Sb Tl Sb Sb Bi Tl Sb Bi Sb Sb Sb Bi Bi Sb Bi Sb Sb Tl Sb Sb Sb Tl Sb Sb Sb Tl Sb Sb Sb Sb Sb Sb Bi Sb Tl, ×640, 29.93, +7.9, left the framework
Sb Sb Sb Tl Sb Sb Sb Tl Tl Sb Sb Bi Sb Tl Bi Sb Sb Bi Bi Sb Bi Sb Sb Tl Sb Sb Sb Tl Bi Sb Sb Sb Sb Tl Sb Sb Sb Sb Tl Sb, ×640, 29.89, +8.8, left the framework
Bi Tl Sb Bi Tl Bi Sb Sb Tl Bi Sb Tl Sb Sb Sb Sb Sb Sb Sb Sb Tl Sb Sb Sb Tl Bi Sb Sb Tl Bi Sb Tl Sb Sb Sb Sb Sb Sb Sb Sb, Cm, ×320, 29.90, +9.4, left the framework
Sb Bi Tl Sb Sb Sb Tl Sb Sb Bi Tl Sb Bi Sb Sb Sb Tl Bi Sb Tl Sb Sb Bi Sb Sb Sb Tl Sb Sb Sb Tl Sb Sb Sb Sb Sb Sb Bi Sb Tl, ×640, 29.88, +9.7, left the framework
Sb Sb Sb Sb Sb Bi Bi Sb Sb Sb Bi Sb Sb Sb Tl Tl Tl Bi Sb Bi Sb Sb Sb Sb Sb Sb Sb Bi Sb Sb Sb Sb Sb Sb Tl Tl Tl Tl Sb Tl, ×640, 29.92, +9.9, left the framework
Sb Sb Tl Sb Sb Sb Tl Sb Sb Bi Tl Sb Bi Sb Sb Sb Bi Bi Sb Tl Sb Sb Tl Sb Sb Sb Tl Sb Sb Sb Tl Bi Sb Sb Sb Sb Sb Bi Sb Tl, ×640, 29.95, +5.0, left the framework
Sb Sb Sb Tl Sb Sb Sb Tl Sb Sb Sb Sb Sb Tl Sb Sb Sb Bi Tl Sb Sb Sb Bi Tl Bi Sb Sb Tl Sb Sb Sb Sb Sb Tl Bi Sb Sb Bi Tl Bi, ×640, 29.97, +6.4, left the framework
Sb Sb Tl Sb Sb Bi Tl Sb Sb Sb Tl Sb Bi Sb Sb Bi Sb Sb Sb Tl Sb Sb Tl Sb Sb Sb Tl Sb Sb Bi Bi Sb Tl Sb Sb Sb Bi Sb Sb Tl, ×640, 29.93, +9.7, left the framework
Sb Sb Tl Sb Sb Sb Tl Sb Sb Bi Tl Sb Bi Bi Sb Sb Bi Bi Sb Tl Sb Sb Tl Sb Sb Sb Tl Sb Sb Sb Tl Sb Sb Sb Sb Sb Sb Bi Sb Tl, ×640, 29.95, +4.7, left the framework
Sb Bi Sb Sb Bi Tl Sb Sb Sb Tl Tl Sb Tl Sb Sb Sb Sb Sb Sb Sb Sb Tl Bi Sb Sb Tl Bi Sb Bi Tl Sb Sb Tl Sb Sb Sb Sb Sb Sb Bi, ×640, 29.84, +9.7, left the framework
Sb Bi Tl Sb Sb Sb Tl Sb Sb Bi Bi Sb Tl Sb Sb Sb Bi Bi Sb Tl Sb Sb Tl Sb Sb Sb Tl Sb Sb Sb Tl Sb Sb Sb Sb Sb Sb Bi Sb Tl, ×640, 29.88, +9.5, left the framework
Sb Tl Tl Sb Sb Sb Tl Sb Sb Bi Tl Sb Bi Sb Sb Sb Bi Bi Sb Tl Sb Sb Tl Sb Sb Sb Tl Sb Sb Sb Tl Sb Sb Sb Sb Sb Sb Bi Sb Bi, ×640, 29.86, +9.4, left the framework
Bi Tl Sb Sb Sb Tl Bi Sb Sb Tl Tl Bi Tl Sb Sb Sb Sb Sb Sb Sb Sb Bi Sb Sb Bi Tl Bi Sb Sb Tl Sb Sb Tl Sb Sb Sb Sb Sb Sb Sb, ×640, 29.87, +9.5, left the framework
Sb Bi Tl Sb Sb Sb Tl Sb Sb Bi Tl Sb Bi Sb Sb Sb Bi Bi Sb Tl Sb Tl Tl Sb Sb Sb Sb Sb Sb Sb Tl Sb Sb Sb Sb Sb Sb Bi Sb Tl, ×640, 29.96, +8.3, left the framework
Sb Sb Tl Sb Sb Bi Tl Sb Sb Tl Tl Sb Bi Sb Bi Sb Sb Sb Sb Tl Sb Bi Tl Sb Sb Bi Bi Sb Sb Sb Tl Sb Sb Sb Sb Sb Sb Sb Sb Tl, Pm, ×320, 29.90, +8.7, left the framework
Sb Sb Tl Sb Sb Bi Tl Sb Sb Bi Bi Sb Bi Sb Sb Sb Bi Bi Sb Tl Sb Tl Tl Sb Sb Sb Tl Sb Sb Sb Tl Sb Sb Sb Sb Sb Sb Sb Sb Tl, ×640, 29.86, +9.7, left the framework
Bi Tl Tl Sb Sb Tl Sb Sb Sb Tl Bi Sb Tl Sb Sb Sb Sb Sb Sb Sb Sb Tl Sb Sb Sb Tl Bi Sb Bi Tl Bi Sb Bi Sb Sb Sb Sb Sb Sb Sb, ×640, 29.87, +9.2, left the framework
Sb Bi Bi Sb Sb Sb Tl Sb Sb Bi Tl Sb Tl Sb Sb Sb Bi Bi Sb Tl Sb Sb Tl Sb Sb Sb Tl Sb Sb Sb Tl Sb Sb Sb Sb Sb Sb Bi Sb Tl, ×640, 29.93, +6.7, left the framework
Tl Sb Sb Sb Tl Bi Sb Bi Tl Bi Sb Tl Sb Sb Sb Sb Sb Sb Bi Sb Tl Tl Sb Sb Tl Sb Sb Sb Tl Sb Sb Bi Sb Sb Sb Sb Sb Bi Sb Sb, ×640, 29.90, +8.6, left the framework
Sb Bi Tl Sb Sb Sb Tl Sb Sb Bi Tl Sb Bi Sb Sb Sb Bi Bi Sb Sb Sb Sb Tl Sb Sb Sb Tl Sb Sb Sb Tl Sb Tl Sb Sb Sb Sb Bi Sb Tl, ×640, 29.97, +9.7, left the framework
Tl Sb Sb Sb Tl Sb Sb Sb Tl Bi Sb Tl Sb Sb Sb Sb Sb Sb Sb Sb Tl Bi Sb Sb Bi Sb Sb Bi Tl Sb Sb Tl Bi Bi Sb Sb Sb Sb Tl Sb, ×640, 29.87, +9.9, left the framework
Sb Tl Sb Sb Sb Tl Sb Sb Sb Tl Sb Sb Bi Sb Sb Sb Sb Sb Sb Bi Bi Tl Tl Sb Sb Tl Bi Sb Sb Tl Sb Bi Tl Sb Sb Sb Sb Sb Sb Bi, ×640, 29.93, +8.3, left the framework
Sb Bi Tl Sb Sb Sb Tl Sb Sb Bi Tl Sb Bi Sb Sb Sb Bi Bi Sb Tl Sb Sb Tl Sb Sb Sb Tl Sb Sb Bi Tl Sb Sb Sb Sb Sb Sb Sb Sb Tl, ×320, 29.92, +5.7, left the framework
Sb Sb Sb Bi Sb Bi Sb Sb Sb Sb Bi Sb Sb Sb Tl Tl Tl Tl Sb Tl Sb Sb Sb Sb Sb Sb Bi Sb Sb Sb Sb Sb Sb Bi Tl Tl Bi Tl Sb Sb, ×640, 29.90, +9.2, left the framework
Bi Tl Sb Sb Sb Tl Sb Sb Sb Tl Bi Sb Tl Sb Sb Sb Sb Sb Sb Sb Sb Tl Sb Sb Sb Tl Sb Sb Bi Tl Tl Sb Bi Sb Sb Bi Sb Sb Sb Bi, ×640, 29.90, +9.6, left the framework
Tl Sb Sb Sb Tl Sb Sb Bi Tl Bi Sb Tl Bi Bi Sb Sb Sb Sb Sb Sb Tl Bi Bi Sb Tl Sb Sb Sb Tl Sb Sb Tl Sb Sb Sb Sb Sb Sb Sb Sb, ×640, 29.91, +6.6, left the framework
Bi Tl Bi Sb Tl Tl Sb Sb Sb Tl Sb Bi Tl Sb Sb Sb Sb Sb Sb Sb Sb Tl Sb Sb Sb Tl Sb Sb Sb Tl Bi Sb Bi Sb Bi Sb Sb Sb Sb Sb, ×640, 29.94, +7.8, left the framework
Sb Bi Tl Sb Sb Sb Tl Sb Sb Tl Tl Sb Bi Sb Sb Sb Bi Bi Sb Bi Sb Sb Tl Sb Sb Sb Tl Sb Sb Sb Tl Sb Sb Sb Sb Sb Sb Bi Sb Tl, ×640, 29.94, +8.8, left the framework
Sb Bi Tl Sb Sb Sb Tl Sb Sb Tl Tl Sb Bi Sb Sb Sb Bi Bi Sb Tl Sb Sb Tl Sb Sb Sb Bi Sb Sb Sb Tl Sb Sb Sb Sb Sb Sb Bi Sb Tl, ×640, 29.88, +8.3, left the framework
Sb Bi Tl Sb Sb Sb Bi Sb Sb Bi Tl Sb Tl Sb Sb Sb Bi Bi Sb Tl Sb Sb Tl Sb Sb Sb Tl Sb Sb Sb Tl Sb Sb Sb Sb Sb Sb Bi Sb Tl, ×640, 29.89, +9.3, left the framework
Bi Tl Sb Sb Bi Bi Sb Sb Sb Tl Sb Sb Tl Sb Sb Sb Sb Sb Sb Sb Bi Tl Bi Sb Sb Tl Sb Sb Sb Tl Sb Tl Tl Sb Sb Sb Sb Sb Sb Bi, ×640, 29.90, +8.8, left the framework
Sb Sb Tl Sb Bi Sb Tl Bi Sb Bi Tl Sb Tl Sb Sb Bi Sb Sb Sb Tl Sb Sb Tl Sb Sb Bi Bi Sb Sb Sb Tl Sb Sb Sb Sb Sb Sb Sb Sb Tl, ×640, 29.93, +8.9, left the framework
Sb Bi Tl Sb Sb Sb Tl Sb Sb Bi Tl Sb Bi Sb Sb Sb Sb Bi Sb Tl Sb Sb Tl Sb Sb Bi Tl Sb Sb Sb Tl Sb Sb Sb Sb Sb Sb Bi Sb Tl, ×320, 29.92, +5.6, left the framework
Sb Bi Tl Sb Sb Sb Tl Sb Sb Bi Tl Sb Sb Sb Sb Sb Bi Bi Sb Tl Sb Sb Tl Sb Sb Sb Tl Sb Sb Sb Tl Sb Sb Sb Sb Bi Sb Bi Sb Tl, ×640, 29.92, +6.0, left the framework
Tl Sb Sb Sb Tl Sb Sb Sb Tl Bi Bi Tl Bi Sb Sb Sb Sb Sb Sb Sb Tl Sb Sb Sb Tl Bi Bi Sb Tl Sb Sb Tl Sb Bi Sb Sb Sb Sb Sb Sb, ×320, 29.93, +7.0, left the framework
Sb Bi Tl Sb Sb Sb Tl Sb Sb Bi Tl Sb Bi Sb Sb Sb Sb Sb Sb Tl Sb Tl Tl Sb Sb Sb Tl Sb Sb Sb Tl Sb Sb Sb Sb Bi Sb Bi Sb Bi, ×640, 29.94, +7.3, left the framework
Sb Bi Tl Sb Sb Sb Tl Sb Sb Bi Tl Sb Bi Sb Sb Sb Bi Bi Sb Tl Sb Sb Tl Sb Sb Sb Tl Sb Sb Sb Tl Sb Sb Sb Sb Sb Sb Bi Sb Tl, ×640, 29.92, +4.4, left the framework
Bi Tl Sb Sb Tl Tl Sb Sb Sb Tl Sb Bi Tl Sb Sb Sb Sb Sb Sb Sb Bi Bi Sb Sb Sb Tl Sb Sb Bi Tl Sb Sb Tl Sb Sb Sb Sb Sb Sb Bi, ×640, 29.89, +9.9, left the framework
Sb Bi Tl Sb Sb Sb Tl Sb Sb Bi Tl Sb Bi Bi Sb Sb Sb Bi Sb Tl Sb Sb Tl Sb Sb Sb Tl Sb Sb Sb Tl Sb Sb Sb Sb Sb Sb Bi Sb Tl, ×640, 29.96, +4.6, left the framework
Sb Bi Tl Sb Sb Sb Tl Sb Sb Bi Tl Sb Bi Sb Sb Sb Bi Tl Sb Tl Sb Sb Tl Sb Sb Sb Bi Sb Sb Sb Tl Sb Sb Sb Sb Sb Sb Bi Sb Tl, ×640, 29.91, +7.9, left the framework
Sb Sb Bi Sb Sb Bi Tl Sb Sb Sb Tl Sb Sb Sb Bi Sb Sb Bi Sb Tl Sb Sb Tl Sb Sb Sb Tl Sb Sb Sb Tl Sb Bi Sb Sb Tl Sb Sb Bi Tl, ×640, 29.93, +9.4, left the framework
Sb Bi Tl Sb Sb Sb Tl Sb Sb Bi Tl Sb Bi Sb Sb Sb Sb Bi Sb Tl Sb Sb Tl Bi Sb Sb Tl Sb Sb Sb Tl Sb Sb Sb Sb Sb Sb Bi Sb Tl, ×640, 29.95, +5.6, left the framework
Tl Sb Sb Sb Tl Bi Sb Sb Tl Sb Sb Tl Sb Bi Sb Sb Sb Sb Bi Sb Tl Bi Sb Sb Tl Sb Sb Sb Tl Bi Sb Tl Sb Sb Sb Sb Sb Sb Bi Sb, ×320, 29.90, +5.6, left the framework
Tl Sb Sb Bi Tl Sb Bi Sb Tl Sb Sb Tl Sb Sb Sb Sb Sb Sb Sb Sb Tl Bi Sb Bi Tl Sb Sb Sb Tl Sb Sb Tl Sb Sb Sb Sb Bi Sb Bi Sb, ×640, 29.96, +6.5, left the framework
Sb Tl Sb Sb Bi Tl Tl Sb Sb Bi Bi Sb Tl Sb Sb Sb Bi Sb Sb Sb Sb Tl Sb Sb Sb Tl Bi Sb Sb Tl Sb Bi Tl Sb Sb Sb Sb Sb Sb Sb, ×640, 29.97, +8.2, left the framework
Sb Bi Tl Sb Sb Sb Tl Sb Sb Bi Tl Sb Sb Sb Bi Sb Bi Bi Sb Tl Sb Sb Tl Sb Sb Sb Tl Sb Sb Sb Tl Sb Sb Sb Sb Sb Sb Bi Sb Tl, ×320, 29.92, +5.8, left the framework
Sb Bi Bi Sb Sb Sb Tl Sb Sb Bi Tl Sb Bi Sb Sb Sb Tl Bi Sb Tl Sb Sb Tl Sb Sb Sb Tl Sb Sb Sb Tl Sb Sb Sb Sb Sb Sb Bi Sb Tl, ×640, 29.88, +9.4, left the framework
Sb Bi Tl Sb Sb Sb Bi Sb Sb Bi Tl Sb Bi Sb Sb Sb Bi Tl Sb Tl Sb Sb Tl Sb Sb Sb Tl Sb Sb Sb Tl Sb Sb Sb Sb Sb Sb Bi Sb Tl, ×640, 29.93, +9.0, left the framework
Sb Tl Tl Sb Sb Bi Tl Sb Sb Bi Tl Sb Sb Sb Bi Sb Sb Sb Sb Tl Sb Sb Tl Sb Sb Sb Tl Sb Sb Sb Tl Sb Sb Sb Bi Bi Sb Sb Sb Bi, ×640, 29.93, +8.5, left the framework
Sb Sb Tl Sb Sb Bi Tl Sb Sb Bi Tl Sb Sb Sb Bi Sb Bi Sb Sb Tl Sb Sb Tl Sb Sb Sb Tl Sb Sb Sb Tl Sb Bi Sb Sb Bi Sb Sb Sb Tl, P21/m, ×160, 29.90, +5.6, left the framework
Sb Bi Sb Sb Sb Sb Tl Sb Sb Sb Sb Sb Sb Sb Tl Tl Tl Tl Sb Bi Sb Sb Bi Bi Sb Sb Sb Sb Sb Sb Sb Sb Sb Sb Tl Tl Tl Bi Sb Bi, ×640, 29.90, +9.7, left the framework
Sb Bi Sb Sb Sb Tl Sb Sb Bi Tl Sb Sb Tl Sb Sb Sb Sb Sb Sb Sb Sb Tl Bi Sb Sb Tl Tl Sb Bi Tl Bi Sb Tl Sb Sb Sb Sb Bi Sb Sb, ×640, 29.93, +9.9, left the framework
Bi Tl Bi Sb Sb Tl Bi Sb Sb Tl Bi Sb Tl Sb Sb Sb Sb Sb Sb Sb Sb Tl Bi Sb Sb Tl Sb Sb Bi Tl Sb Sb Tl Sb Sb Sb Sb Sb Sb Sb, ×640, 29.91, +6.1, left the framework
Sb Bi Tl Sb Sb Sb Tl Sb Bi Sb Tl Sb Bi Sb Sb Sb Bi Bi Sb Tl Sb Sb Tl Sb Sb Sb Tl Sb Sb Sb Tl Sb Sb Sb Sb Sb Sb Bi Sb Tl, ×640, 29.94, +4.6, left the framework
Bi Tl Tl Sb Sb Sb Tl Sb Sb Sb Tl Sb Bi Sb Sb Sb Sb Sb Sb Bi Sb Sb Tl Sb Sb Bi Tl Sb Sb Sb Tl Bi Sb Sb Sb Sb Bi Sb Sb Tl, ×640, 29.93, +8.4, left the framework
Sb Sb Tl Sb Sb Sb Tl Sb Sb Bi Bi Sb Sb Sb Sb Bi Sb Sb Sb Tl Sb Bi Tl Sb Sb Sb Tl Sb Sb Bi Tl Sb Bi Sb Sb Tl Sb Sb Sb Tl, ×320, 30.00, +9.3, left the framework
Sb Bi Tl Sb Sb Sb Tl Sb Sb Bi Bi Sb Bi Sb Sb Sb Bi Tl Sb Tl Sb Sb Tl Sb Sb Sb Tl Sb Sb Sb Tl Sb Sb Sb Sb Sb Sb Bi Sb Tl, ×640, 29.89, +8.7, left the framework
Bi Bi Sb Sb Tl Tl Bi Sb Sb Tl Sb Bi Tl Sb Sb Sb Sb Bi Sb Sb Sb Tl Sb Sb Sb Tl Sb Sb Sb Tl Sb Bi Tl Sb Sb Sb Sb Sb Sb Sb, ×640, 29.95, +9.8, left the framework
Sb Sb Sb Bi Sb Sb Sb Bi Sb Sb Sb Sb Sb Sb Tl Tl Tl Tl Sb Sb Sb Sb Bi Sb Sb Sb Sb Sb Sb Bi Bi Sb Sb Bi Tl Tl Tl Tl Sb Sb, ×640, 29.91, +5.8, left the framework
Sb Bi Tl Sb Sb Sb Tl Sb Bi Bi Tl Sb Sb Sb Sb Sb Bi Bi Sb Tl Sb Sb Tl Sb Sb Sb Tl Sb Sb Sb Tl Sb Sb Sb Sb Sb Sb Bi Sb Tl, ×320, 29.96, +7.7, left the framework
Sb Bi Bi Sb Sb Sb Tl Sb Sb Bi Tl Sb Bi Sb Sb Sb Bi Tl Sb Tl Sb Sb Tl Sb Sb Sb Tl Sb Sb Sb Tl Sb Sb Sb Sb Sb Sb Bi Sb Tl, ×640, 29.88, +9.7, left the framework
Sb Bi Tl Sb Sb Sb Tl Sb Bi Bi Tl Sb Bi Sb Sb Sb Bi Bi Sb Tl Sb Sb Tl Sb Sb Sb Tl Sb Sb Sb Tl Sb Sb Sb Sb Sb Sb Sb Sb Tl, ×640, 29.91, +5.6, left the framework
Sb Tl Tl Sb Sb Sb Tl Sb Sb Bi Tl Sb Bi Sb Sb Sb Bi Bi Sb Tl Sb Sb Tl Sb Sb Sb Tl Sb Sb Sb Bi Sb Sb Sb Sb Sb Sb Bi Sb Tl, ×640, 29.88, +9.5, left the framework

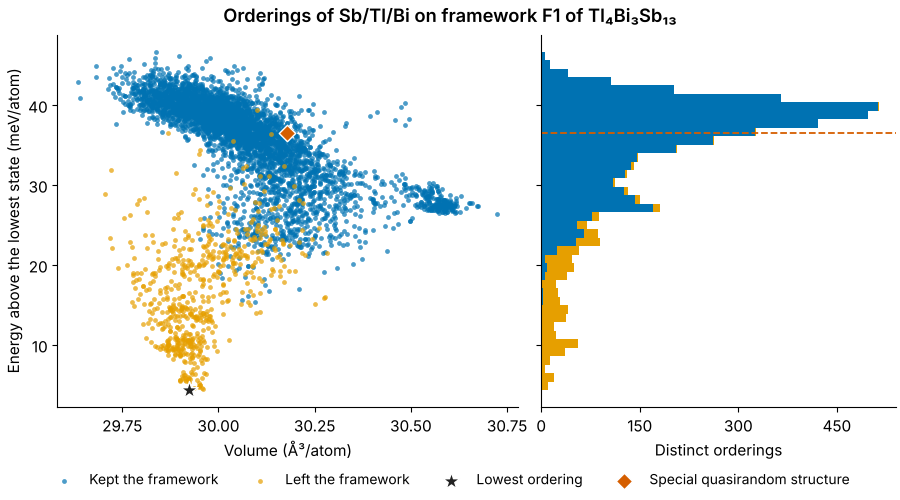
A sample of 4,820 orderings of Sb/Tl/Bi in the 40-atom cell of framework F1, weighted towards low energies, lies from +4.4 to +46.7 meV/atom once relaxed. The special quasirandom structure lies at +36.5. In 607 the atoms left the framework.
